# Polymorphs under pressure: Dy3Au4F13, polymorph S1

DFT here is VASP in r²SCAN+rVV10.

The nominal charges in Dy3Au4F13 are Dy +3, Au +1 and F -1.

## The polymorphs of Dy3Au4F13 under pressure

Pressure favours the denser polymorph, since its free energy rises at a rate equal to its volume. All are counted from S1, which has the lowest free energy at 300 K among those calculated in DFT, though it need not have the lowest static energy. To first order, one that lies ΔF above it and differs in volume by ΔV overtakes it at P = −ΔF/ΔV, where one GPa times one Å³ is 6.2415 meV. The static energy ΔE gives a second estimate, without vibrations or the orderings' entropy.

No new runs are needed for this. A static energy is that of the polymorph's lowest state, as it was relaxed for the ranking in r²SCAN+rVV10, with the 4f shell of Dy in the core, with no spin–orbit coupling, and a volume is the mean over its states by their shares at 300 K. The free energies are those of the polymorphs' ranking, which adds the learned potential's harmonic vibrations and the orderings' entropy to DFT's energies. A relaxation settles a volume only roughly, so a ΔV within a chosen 0.5%, here 0.067 Å³/atom, is taken to leave the crossing unresolved.

| polymorph | volume (Å³/atom) | ΔV (Å³/atom) | ΔF at 300 K (meV/atom) | static ΔE (meV/atom) | crossing at 300 K (GPa) | static crossing (GPa) |
| --- | --- | --- | --- | --- | --- | --- |
| S1 | 13.395 | 0.000 | 0.00 | 0.00 | — | — |
| S2 | 13.390 | -0.005 | +5.79 | +5.54 | unresolved | unresolved |
| S3 | 13.402 | +0.007 | +6.99 | +6.69 | unresolved | unresolved |
| S54 | 13.757 | +0.362 | +23.47 | +26.71 | none | none |
| S192 | 14.033 | +0.638 | +37.69 | +44.27 | none | none |

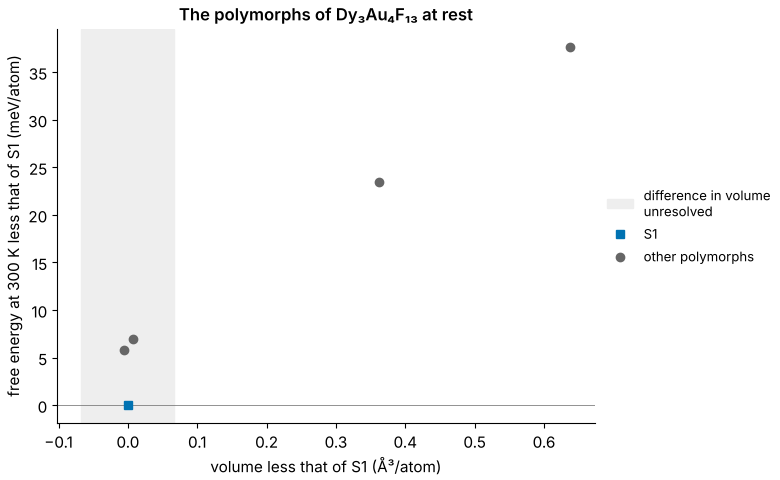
Each polymorph's free energy at 300 K against its static volume, both counted from those of S1. Pressure favours the points to the left.

First order neglects that two polymorphs may compress differently, so it holds only at a pressure that is small beside the bulk modulus. That of S1 is 99.2 GPa, and the order is followed to a fifth of it, 19.8 GPa. No polymorph that is more than 0.5% denser overtakes S1 at 300 K up to 19.8 GPa. Allowing for a volume that is up to 0.067 Å³/atom smaller than calculated, S2 and S3 might overtake S1 below 19.8 GPa.

### How far to trust it

The thermal terms are the learned potential's and harmonic, which is poor for a polymorph with soft modes, and nothing here measures their error. The volumes are static ones at rest, so thermal expansion is left out. Only polymorphs that were calculated in DFT are compared, so a denser one that is high at rest would be missed, and so would decomposition into other compounds.
